# The orderings of AlCrGaAgBr8O on framework F3

The nominal charges in AlCrGaAgBr8O are Al +3, Cr +3, Ga +3, Ag +1, Br -1 and O -2. This lists ways in which its elements can be arranged on one framework, each relaxed, atoms and cell together. These energies come from a learned interatomic potential, not from DFT, and are for static structures at zero pressure.

Framework F3 was taken from state S73. In its cell of 52 atoms, Al, Cr and Ga share sites, which gives 34650 arrangements. With the shared sites taken as alike it has space group P-1, and 4 symmetry operations map the cell on itself. 534 distinct ones were relaxed. A lattice cluster expansion proposed most of them, by importance sampling, but every energy is the potential's own. In 12 the atoms left the framework as they relaxed.

The mean cell, in Å and degrees: a 9.243, b 13.155, c 13.456, α 72.3, β 97.0, γ 97.1
Its other atoms, in fractional coordinates:
Ag 0.254 0.344 0.766
Ag 0.741 0.659 0.230
Ag 0.753 0.845 0.773
Ag 0.244 0.156 0.232
Br 0.803 0.394 0.666
Br 0.939 0.675 0.089
Br 0.790 0.365 0.081
Br 0.842 0.342 0.405
Br 0.217 0.629 0.917
Br 0.198 0.602 0.334
Br 0.157 0.656 0.594
Br 0.061 0.323 0.912
Br 0.008 0.077 0.143
Br 0.977 0.898 0.433
Br 0.145 0.373 0.574
Br 0.997 0.920 0.857
Br 0.191 0.375 0.187
Br 0.848 0.624 0.424
Br 0.024 0.101 0.568
Br 0.801 0.626 0.811
Br 0.306 0.899 0.664
Br 0.438 0.176 0.087
Br 0.292 0.864 0.087
Br 0.349 0.843 0.406
Br 0.709 0.133 0.918
Br 0.696 0.106 0.334
Br 0.658 0.157 0.595
Br 0.556 0.826 0.913
Br 0.503 0.578 0.144
Br 0.480 0.399 0.433
Br 0.655 0.878 0.577
Br 0.492 0.421 0.854
Br 0.696 0.877 0.186
Br 0.353 0.130 0.424
Br 0.530 0.600 0.571
Br 0.308 0.125 0.808
O 0.952 0.189 0.735
O 0.049 0.807 0.269
O 0.453 0.694 0.731
O 0.548 0.310 0.265
The shared sites:
1 0.081 0.728 0.411
2 0.128 0.747 0.184
3 0.912 0.266 0.591
4 0.871 0.250 0.818
5 0.071 0.087 0.748
6 0.931 0.912 0.253
7 0.588 0.234 0.408
8 0.627 0.249 0.181
9 0.421 0.775 0.590
10 0.369 0.753 0.816
11 0.565 0.588 0.749
12 0.426 0.412 0.253

Each line gives the elements on the shared sites in that order, the space group before relaxing if it isn't P1, the number of arrangements that symmetry makes the same as this one, the relaxed volume in Å³/atom, and the energy in meV per atom above the lowest state of AlCrGaAgBr8O that the search found. These are the 100 lowest of the 534, in no order.

Cr Ga Cr Ga Ga Ga Cr Al Cr Al Al Al, P-1, ×2, 29.16, +2.1
Al Ga Cr Ga Ga Al Cr Ga Cr Al Al Cr, ×4, 29.16, +26.8
Cr Cr Al Ga Al Al Cr Ga Cr Al Ga Ga, ×4, 29.27, +29.3
Cr Al Cr Al Ga Al Ga Ga Cr Ga Cr Al, ×4, 29.25, +30.0
Ga Al Cr Ga Cr Al Cr Al Cr Ga Ga Al, ×4, 29.25, +30.4
Cr Al Al Ga Cr Ga Cr Al Cr Ga Ga Al, ×4, 29.21, +28.6
Cr Ga Al Cr Ga Al Cr Ga Cr Al Ga Al, ×4, 29.31, +29.7
Al Ga Cr Al Cr Al Cr Ga Cr Al Ga Ga, ×4, 29.18, +28.2
Ga Al Cr Al Ga Ga Cr Ga Cr Al Al Cr, ×4, 29.23, +30.3
Cr Ga Cr Al Ga Al Cr Cr Al Ga Ga Al, ×4, 29.27, +28.9
Cr Al Cr Al Ga Ga Cr Ga Cr Ga Al Al, P-1, ×2, 29.19, +2.1
Cr Ga Cr Ga Al Al Al Ga Cr Ga Al Cr, ×4, 29.18, +27.7
Cr Al Al Ga Ga Cr Cr Ga Cr Al Al Ga, ×4, 29.20, +27.7
Cr Al Cr Ga Al Al Cr Ga Cr Ga Al Ga, ×4, 29.17, +1.6
Cr Al Cr Ga Cr Al Ga Al Cr Al Ga Ga, ×4, 29.28, +30.2
Cr Ga Cr Al Ga Ga Cr Al Cr Al Ga Al, ×4, 29.21, +2.5
Cr Ga Cr Al Cr Ga Al Ga Cr Al Ga Al, ×4, 29.15, +25.6
Cr Ga Cr Al Al Ga Cr Ga Cr Al Ga Al, ×4, 29.19, +2.1
Ga Al Cr Ga Al Cr Cr Ga Cr Ga Al Al, ×4, 29.24, +32.0
Cr Al Al Ga Al Ga Cr Cr Cr Ga Al Ga, ×4, 29.27, +28.7
Cr Al Cr Ga Cr Al Cr Al Al Ga Ga Ga, ×4, 29.15, +26.7
Cr Ga Cr Ga Ga Al Al Ga Cr Cr Al Al, ×4, 29.28, +29.0
Cr Al Cr Ga Al Al Cr Ga Cr Al Ga Ga, ×4, 29.16, +2.1
Al Al Cr Ga Ga Ga Cr Al Cr Al Cr Ga, ×4, 29.16, +26.3
Ga Ga Cr Cr Ga Al Cr Al Cr Al Al Ga, ×4, 29.36, +31.8
Cr Al Al Ga Ga Al Cr Ga Cr Ga Cr Al, ×4, 29.16, +26.3
Al Ga Cr Ga Al Al Cr Cr Cr Ga Ga Al, ×4, 29.26, +29.0
Cr Ga Cr Ga Ga Al Al Al Cr Ga Cr Al, ×4, 29.16, +27.5
Cr Cr Cr Al Ga Al Cr Ga Ga Ga Al Al, ×4, 29.30, +31.9
Cr Ga Cr Cr Ga Al Al Al Cr Ga Ga Al, ×4, 29.28, +29.2
Cr Ga Cr Al Ga Al Cr Al Cr Ga Al Ga, P-1, ×2, 29.18, +2.1
Cr Al Cr Al Al Ga Al Ga Cr Cr Ga Ga, ×4, 29.29, +28.6
Cr Cr Cr Ga Al Ga Al Ga Cr Al Ga Al, ×4, 29.28, +28.7
Cr Al Cr Ga Ga Al Cr Ga Cr Al Al Ga, P-1, ×2, 29.18, +2.1
Cr Ga Cr Al Al Al Cr Ga Cr Al Ga Ga, ×4, 29.16, +2.1
Cr Ga Cr Ga Al Al Ga Ga Cr Al Al Cr, ×4, 29.23, +30.6
Cr Ga Al Al Al Ga Cr Al Cr Cr Ga Ga, ×4, 29.29, +29.8
Cr Ga Cr Ga Al Al Ga Al Cr Cr Ga Al, ×4, 29.35, +31.9
Al Ga Cr Al Ga Cr Cr Al Cr Ga Al Ga, ×4, 29.21, +28.7
Cr Al Cr Al Ga Ga Al Cr Cr Ga Al Ga, ×4, 29.31, +30.0
Cr Ga Cr Ga Al Ga Cr Al Cr Al Ga Al, ×4, 29.19, +2.1
Cr Al Cr Ga Al Cr Cr Ga Ga Al Ga Al, ×4, 29.20, +28.2
Cr Al Cr Al Al Ga Al Ga Cr Ga Cr Ga, ×4, 29.20, +26.9
Ga Al Cr Al Ga Ga Cr Al Cr Ga Al Cr, ×4, 29.20, +31.1
Cr Al Cr Al Cr Ga Al Ga Cr Ga Ga Al, ×4, 29.14, +25.7
Cr Ga Cr Ga Al Al Al Ga Cr Ga Cr Al, ×4, 29.18, +26.5
Cr Al Cr Ga Al Al Cr Cr Ga Al Ga Ga, ×4, 29.37, +31.9
Cr Al Cr Cr Al Ga Al Ga Cr Ga Al Ga, ×4, 29.26, +28.8
Cr Ga Cr Al Al Ga Cr Al Cr Ga Al Ga, ×4, 29.19, +2.1
Cr Ga Cr Ga Al Al Cr Al Ga Al Ga Cr, ×4, 29.24, +30.8
Cr Cr Al Al Ga Al Cr Ga Cr Ga Ga Al, ×4, 29.27, +29.4
Ga Ga Cr Al Ga Cr Cr Al Cr Al Al Ga, ×4, 29.29, +31.6
Al Al Cr Ga Ga Al Cr Al Cr Cr Ga Ga, ×4, 29.27, +29.6
Cr Ga Cr Cr Al Al Cr Al Al Ga Ga Ga, ×4, 29.26, +28.9
Al Al Cr Ga Al Ga Cr Ga Cr Ga Al Cr, ×4, 29.16, +26.8
Cr Ga Cr Ga Al Ga Al Al Cr Ga Cr Al, ×4, 29.19, +27.6
Cr Ga Cr Ga Ga Al Cr Al Cr Ga Al Al, ×4, 29.17, +1.6
Al Al Cr Al Ga Cr Cr Ga Cr Ga Ga Al, ×4, 29.18, +29.8
Cr Ga Al Al Ga Ga Cr Ga Cr Al Cr Al, ×4, 29.17, +26.1
Cr Al Cr Al Al Ga Cr Ga Cr Ga Al Ga, ×4, 29.19, +2.0
Ga Ga Cr Cr Ga Al Cr Ga Cr Al Al Al, ×4, 29.38, +31.5
Cr Al Cr Al Ga Ga Cr Al Cr Al Ga Ga, P-1, ×1, 29.23, +3.0
Cr Ga Cr Ga Ga Al Al Al Cr Al Cr Ga, ×4, 29.18, +28.2
Al Al Cr Al Ga Ga Cr Al Cr Ga Ga Cr, ×4, 29.18, +28.5
Cr Ga Cr Ga Cr Al Al Ga Cr Ga Al Al, ×4, 29.18, +26.2
Cr Ga Cr Ga Al Al Cr Ga Cr Ga Al Al, P-1, ×1, 29.14, +1.1
Cr Ga Cr Al Al Ga Cr Al Cr Al Ga Ga, ×4, 29.21, +2.5
Cr Al Cr Ga Cr Ga Cr Al Al Al Ga Ga, ×4, 29.18, +27.7
Cr Cr Cr Ga Al Al Ga Ga Cr Ga Al Al, ×4, 29.33, +31.6
Al Ga Cr Al Ga Cr Cr Al Cr Ga Ga Al, ×4, 29.21, +28.7
Cr Al Cr Ga Ga Al Cr Ga Cr Ga Al Al, ×4, 29.17, +1.6
Cr Ga Al Ga Cr Al Cr Ga Cr Al Ga Al, ×4, 29.19, +28.2
Cr Ga Cr Al Ga Ga Cr Al Cr Al Al Ga, ×4, 29.21, +2.5
Cr Ga Cr Al Ga Al Cr Ga Cr Ga Al Al, ×4, 29.14, +1.7
Cr Ga Cr Ga Al Cr Al Ga Cr Ga Al Al, ×4, 29.14, +26.3
Cr Al Cr Al Ga Ga Cr Cr Al Ga Ga Al, ×4, 29.28, +29.3
Cr Al Cr Ga Al Ga Cr Al Cr Al Ga Ga, ×4, 29.21, +2.6
Cr Al Al Cr Ga Al Cr Al Cr Ga Ga Ga, ×4, 29.31, +30.0
Al Al Cr Ga Al Ga Cr Ga Cr Cr Ga Al, ×4, 29.27, +28.6
Cr Al Cr Al Ga Al Al Cr Cr Ga Ga Ga, ×4, 29.31, +30.0
Cr Al Al Al Cr Ga Cr Al Cr Ga Ga Ga, ×4, 29.19, +30.3
Cr Ga Al Al Al Ga Cr Ga Cr Cr Ga Al, ×4, 29.29, +29.4
Cr Cr Al Al Ga Ga Cr Ga Cr Al Al Ga, ×4, 29.29, +29.1
Ga Al Cr Al Al Ga Cr Ga Cr Al Cr Ga, ×4, 29.21, +28.5
Cr Ga Al Ga Al Al Cr Al Cr Ga Cr Ga, ×4, 29.18, +26.7
Cr Cr Al Ga Ga Al Cr Al Cr Ga Ga Al, ×4, 29.30, +28.9
Al Ga Cr Al Cr Ga Cr Al Cr Ga Al Ga, ×4, 29.17, +25.7
Cr Al Cr Ga Ga Ga Al Al Cr Al Ga Cr, ×4, 29.20, +30.3
Al Ga Cr Cr Ga Al Cr Al Cr Ga Al Ga, ×4, 29.29, +28.7
Ga Ga Cr Ga Al Al Cr Ga Cr Cr Al Al, ×4, 29.30, +31.5
Cr Cr Ga Ga Al Al Cr Ga Cr Ga Al Al, ×4, 29.34, +31.6
Cr Al Cr Ga Al Cr Cr Al Ga Al Ga Ga, ×4, 29.21, +28.8
Cr Ga Cr Al Al Al Ga Ga Cr Cr Al Ga, ×4, 29.37, +31.6
Cr Cr Al Ga Al Ga Cr Al Cr Al Ga Ga, ×4, 29.29, +29.1
Al Ga Cr Ga Ga Ga Cr Al Cr Al Al Cr, ×4, 29.15, +27.5
Cr Ga Cr Al Ga Al Cr Ga Cr Al Ga Al, ×2, 29.19, +2.1
Cr Ga Cr Cr Al Al Al Al Cr Ga Ga Ga, ×4, 29.25, +29.3
Cr Al Ga Ga Ga Cr Cr Ga Cr Al Al Al, ×4, 29.27, +30.3
Cr Ga Cr Al Al Ga Cr Ga Cr Al Al Ga, ×2, 29.20, +2.0
Cr Al Al Al Ga Ga Cr Ga Cr Ga Cr Al, ×4, 29.19, +27.3

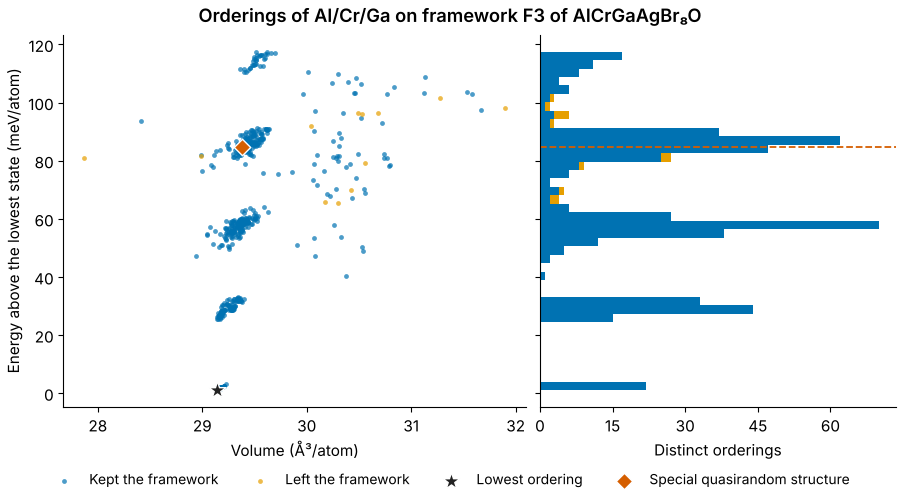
A sample of 534 orderings of Al/Cr/Ga in the 52-atom cell of framework F3, weighted towards low energies, lies from +1.1 to +117.6 meV/atom once relaxed. The special quasirandom structure lies at +84.7. In 12 the atoms left the framework.
